# The orderings of Si3Sn2Se9O on framework F2

The nominal charges in Si3Sn2Se9O are Si +4, Sn +4, Se -2 and O -2. This lists ways in which its elements can be arranged on one framework, each relaxed, atoms and cell together. These energies come from a learned interatomic potential, not from DFT, and are for static structures at zero pressure.

Framework F2 was taken from state S141. In its cell of 60 atoms, O and Se share sites and Si and Sn share sites, which gives 11512398300 arrangements. With the shared sites taken as alike it has space group P1, and 1 symmetry operations map the cell on itself. 1511 distinct ones were relaxed. A lattice cluster expansion proposed most of them, by importance sampling, but every energy is the potential's own. In 623 the atoms left the framework as they relaxed.

The mean cell, in Å and degrees: a 9.478, b 10.262, c 18.191, α 89.9, β 90.1, γ 117.5
Every site is shared.
The shared sites:
1 0.984 0.054 0.677
2 0.084 0.759 0.126
3 0.766 0.855 0.726
4 0.154 0.650 0.030
5 0.055 0.958 0.571
6 0.755 0.337 0.975
7 0.384 0.853 0.476
8 0.976 0.546 0.420
9 0.661 0.656 0.028
10 0.062 0.446 0.320
11 0.463 0.750 0.372
12 0.151 0.151 0.776
13 0.792 0.660 0.263
14 0.875 0.350 0.725
15 0.578 0.464 0.305
16 0.957 0.252 0.630
17 0.885 0.595 0.178
18 0.570 0.960 0.576
19 0.185 0.448 0.076
20 0.273 0.149 0.523
21 0.434 0.241 0.622
22 0.853 0.045 0.941
23 0.260 0.369 0.979
24 0.946 0.754 0.366
25 0.582 0.249 0.878
26 0.186 0.961 0.828
27 0.359 0.059 0.919
28 0.763 0.856 0.218
29 0.654 0.157 0.776
30 0.360 0.532 0.171
31 0.476 0.058 0.173
32 0.587 0.751 0.628
33 0.264 0.869 0.215
34 0.657 0.645 0.530
35 0.553 0.973 0.080
36 0.254 0.344 0.473
37 0.884 0.852 0.984
38 0.482 0.554 0.930
39 0.156 0.646 0.528
40 0.556 0.448 0.832
41 0.958 0.759 0.881
42 0.642 0.146 0.271
43 0.284 0.656 0.777
44 0.390 0.349 0.220
45 0.051 0.458 0.827
46 0.451 0.240 0.134
47 0.360 0.557 0.680
48 0.046 0.925 0.074
49 0.673 0.441 0.576
50 0.778 0.150 0.030
51 0.956 0.252 0.127
52 0.344 0.053 0.426
53 0.739 0.335 0.473
54 0.457 0.751 0.876
55 0.087 0.253 0.368
56 0.683 0.951 0.318
57 0.863 0.058 0.412
58 0.255 0.857 0.725
59 0.180 0.168 0.272
60 0.838 0.528 0.672

Each line gives the elements on the shared sites in that order, the space group before relaxing if it isn't P1, the number of arrangements that symmetry makes the same as this one, the relaxed volume in Å³/atom, and the energy in meV per atom above the lowest state of Si3Sn2Se9O that the search found. These are the 100 lowest of the 1511, in no order.

Si Sn Se Se O Se Si Sn Se Se Se Se Si Si Se Se Se Se Si Si O Se Se Se Sn Si Se Se Se Se Si Si Se Se Se O Si Sn Se Se Se Se Sn Sn Se Se Se Se Si Sn Se O Se Se Si Sn Se Se Se Se, ×1, 26.12, +7.1, left the framework
Si Si Se O Se Se Si Sn Se Se Se Se Si Sn Se Se O Se Si Sn Se Se Se Se Si Sn Se Se Se Se Si Sn O Se Se Se Si Sn Se Se Se Se Si Sn Se Se Se O Si Sn Se Se Se Se Si Si Se Se Se Se, ×1, 26.17, +2.8
Si Si Se O Se Se Sn Sn Se Se Se Se Si Sn Se Se O Se Si Si Se Se Se Se Si Sn Se Se Se Se Si Sn O Se Se Se Si Sn Se Se Se Se Si Sn Se Se Se O Si Sn Se Se Se Se Si Si Se Se Se Se, ×1, 26.16, +5.0
Si Si Se O Se Se Si Sn Se Se Se Se Si Sn Se Se O Se Si Sn Se Se Se Se Si Si Se Se Se Se Si Si O Se Se Se Si Sn Se Se Se Se Si Sn Se Se Se O Sn Sn Se Se Se Se Si Sn Se Se Se Se, ×1, 26.17, +5.0
Sn Si Se O Se Se Si Sn Se Se Se Se Si Sn Se Se O Se Si Sn Se Se Se Se Si Sn Se Se Se Se Si Si O Se Se Se Si Si Se Se Se Se Si Sn Se Se Se O Si Sn Se Se Se Se Si Sn Se Se Se Se, ×1, 26.18, +6.3
Si Sn Se Se O Se Si Sn Se Se Se Se Si Sn Se Se Se Se Sn Si O Se Se Se Si Sn Se Se Se Se Si Sn Se Se Se O Si Sn Se Se Se Se Si Sn Se Se Se Se Si Si Se O Se Se Si Si Se Se Se Se, ×1, 26.18, +6.3
Sn Si Se O Se Se Si Sn Se Se Se Se Si Sn Se Se O Se Si Sn Se Se Se Se Si Sn Se Se Se Se Si Si O Se Se Se Si Sn Se Se Se Se Si Si Se Se Se O Si Sn Se Se Se Se Si Sn Se Se Se Se, ×1, 26.17, +7.3
Si Si Se O Se Se Si Sn Se Se Se Se Si Sn Se Se O Se Si Sn Se Se Se Se Si Sn Se Se Se Se Si Si O Se Se Se Si Sn Se Se Se Se Si Si Se Se Se O Si Sn Se Se Se Se Sn Sn Se Se Se Se, ×1, 26.06, +5.2
Si Si Se O Se Se Si Sn Se Se Se Se Si Si Se Se O Se Si Sn Se Se Se Se Sn Sn Se Se Se Se Si Sn O Se Se Se Si Sn Se Se Se Se Si Sn Se Se Se O Si Sn Se Se Se Se Si Si Se Se Se Se, ×1, 26.11, +6.9
Si Si Se O Se Se Si Sn Se Se Se Se Si Si Se Se O Se Si Sn Se Se Se Se Si Sn Se Se Se Se Si Si O Se Se Se Si Sn Se Se Se Se Si Sn Se Se Se O Si Sn Se Se Se Se Sn Sn Se Se Se Se, ×1, 26.08, +4.0
Si Si Se O Se Se Si Sn Se Se Se Se Si Sn Se Se O Se Si Sn Se Se Se Se Si Sn Se Se Se Se Si Sn O Se Se Se Si Sn Se Se Se Se Si Sn Se Se Se O Si Si Se Se Se Se Si Sn Se Se Se Se, ×1, 26.15, +3.5
Si Si Se Se O Se Si Sn Se Se Se Se Sn Sn Se Se Se Se Sn Si O Se Se Se Si Sn Se Se Se Se Si Sn Se Se Se O Si Si Se Se Se Se Si Sn Se Se Se Se Si Si Se O Se Se Si Sn Se Se Se Se, ×1, 26.14, +5.6
Sn Si Se O Se Se Si Sn Se Se Se Se Si Si Se Se O Se Si Sn Se Se Se Se Si Sn Se Se Se Se Si Si O Se Se Se Si Sn Se Se Se Se Si Sn Se Se Se O Si Sn Se Se Se Se Si Sn Se Se Se Se, ×1, 26.16, +3.6
Sn Si Se Se Se Se Sn Si Se Se Se Se Sn Si Se Se Se Se Sn Si Se Se Se Se Sn Si Se Se Se Se Si Si O Se O Se Sn Si Se Se Se O Si Si Se O Se Se Sn Si Se Se Se Se Sn Si Se Se Se Se, ×1, 26.14, +5.6
Sn Si Se Se Se Se Si Si Se Se Se Se Sn Si Se Se Se Se Sn Si Se Se Se Se Sn Si Se Se Se Se Si Si O Se O Se Sn Si Se Se Se O Sn Si Se O Se Se Sn Si Se Se Se Se Sn Si Se Se Se Se, ×1, 26.14, +6.2
Sn Si Se O Se Se Sn Si Se Se Se Se Si Sn Se Se O Se Si Si Se Se Se Se Si Sn Se Se Se Se Si Si O Se Se Se Si Sn Se Se Se Se Si Sn Se Se Se O Si Sn Se Se Se Se Sn Si Se Se Se Se, ×1, 26.13, +5.6
Si Si Se O Se Se Si Sn Se Se Se Se Si Sn Se Se O Se Si Sn Se Se Se Se Si Si Se Se Se Se Si Sn O Se Se Se Si Sn Se Se Se Se Si Sn Se Se Se O Si Sn Se Se Se Se Si Sn Se Se Se Se, ×1, 26.15, +1.9
Si Si Se O Se Se Si Sn Se Se Se Se Si Sn Se Se O Se Si Sn Se Se Se Se Sn Sn Se Se Se Se Si Sn O Se Se Se Si Si Se Se Se Se Si Sn Se Se Se O Si Si Se Se Se Se Si Sn Se Se Se Se, ×1, 26.13, +6.6
Si Si Se O Se Se Sn Si Se Se Se Se Si Si Se Se O Se Si Si Se Se Se Se Si Sn Se Se Se Se Si Si O Se Se Se Si Sn Se Se Se Se Si Sn Se Se Se O Sn Sn Se Se Se Se Sn Sn Se Se Se Se, ×1, 26.12, +4.5
Sn Si Se O Se Se Sn Si Se Se Se Se Si Si Se Se O Se Si Si Se Se Se Se Si Sn Se Se Se Se Si Si O Se Se Se Si Sn Se Se Se Se Si Sn Se Se Se O Sn Sn Se Se Se Se Si Sn Se Se Se Se, ×1, 26.20, +4.7
Sn Si Se O Se Se Sn Si Se Se Se Se Si Si Se Se O Se Si Si Se Se Se Se Si Sn Se Se Se Se Si Si O Se Se Se Si Sn Se Se Se Se Sn Sn Se Se Se O Sn Sn Se Se Se Se Si Si Se Se Se Se, ×1, 26.19, +6.0
Si Sn Se Se Se Se Si Sn Se Se Se Se Si Sn O Se Se Se Si Sn Se Se Se Se Si Si Se Se Se O Si Sn Se Se Se Se Si Sn Se Se Se Se Si Si Se O Se Se Si Sn Se Se Se Se Si Sn Se Se O Se, ×1, 26.16, +1.4
Si Sn Se Se Se O Si Sn Se Se Se Se Si Sn Se Se Se Se Si Sn Se O Se Se Si Sn Se Se Se Se Si Sn Se Se O Se Si Sn Se Se Se Se Si Sn Se Se Se Se Si Si O Se Se Se Si Si Se Se Se Se, ×1, 26.14, +1.9
Sn Sn Se Se Se O Sn Si Se Se Se Se Si Si Se Se Se Se Si Si Se O Se Se Si Sn Se Se Se Se Si Si Se Se O Se Si Sn Se Se Se Se Si Sn Se Se Se Se Sn Si O Se Se Se Sn Si Se Se Se Se, ×1, 26.15, +4.2
Si Sn Se Se O Se Si Sn Se Se Se Se Si Sn Se Se Se Se Si Si O Se Se Se Si Sn Se Se Se Se Sn Sn Se Se Se O Si Si Se Se Se Se Si Sn Se Se Se Se Si Sn Se O Se Se Si Si Se Se Se Se, ×1, 26.14, +5.8
Si Sn Se Se O Se Si Sn Se Se Se Se Si Sn Se Se Se Se Si Si O Se Se Se Si Sn Se Se Se Se Si Sn Se Se Se O Si Si Se Se Se Se Si Sn Se Se Se Se Si Sn Se O Se Se Si Sn Se Se Se Se, ×1, 26.15, +1.4
Si Si Se Se O Se Si Sn Se Se Se Se Sn Sn Se Se Se Se Si Si O Se Se Se Sn Si Se Se Se Se Si Sn Se Se Se O Si Si Se Se Se Se Si Sn Se Se Se Se Si Sn Se O Se Se Si Sn Se Se Se Se, ×1, 26.08, +7.1
Si Si Se O Se Se Sn Sn Se Se Se Se Si Sn Se Se O Se Si Sn Se Se Se Se Si Sn Se Se Se Se Si Si O Se Se Se Si Si Se Se Se Se Si Sn Se Se Se O Si Sn Se Se Se Se Si Sn Se Se Se Se, ×1, 26.18, +5.1
Si Si Se O Se Se Si Sn Se Se Se Se Si Sn Se Se O Se Si Si Se Se Se Se Si Sn Se Se Se Se Si Si O Se Se Se Si Sn Se Se Se Se Si Sn Se Se Se O Sn Sn Se Se Se Se Si Sn Se Se Se Se, ×1, 26.16, +3.6
Si Sn Se Se O Se Si Si Se Se Se Se Si Sn Se Se Se Se Si Si O Se Se Se Si Sn Se Se Se Se Si Sn Se Se Se O Si Sn Se Se Se Se Si Sn Se Se Se Se Si Sn Se O Se Se Si Sn Se Se Se Se, ×1, 26.14, +3.5, left the framework
Si Si Se Se Se Se Sn Si Se Se Se Se Sn Si Se Se Se Se Sn Si Se Se Se Se Sn Si Se Se Se Se Si Si O Se O Se Sn Si Se Se Se O Sn Si Se O Se Se Sn Si Se Se Se Se Sn Si Se Se Se Se, ×1, 26.18, +6.8
Sn Si Se Se Se Se Sn Si Se Se Se Se Sn Si Se Se Se Se Sn Si Se Se Se Se Sn Si Se Se Se Se Si Si O Se O Se Sn Si Se Se Se O Sn Si Se O Se Se Sn Si Se Se Se Se Si Si Se Se Se Se, ×1, 26.17, +7.1
Si Sn Se Se O Se Si Sn Se Se Se Se Si Sn Se Se Se Se Si Si O Se Se Se Si Sn Se Se Se Se Si Si Se Se Se O Si Sn Se Se Se Se Si Sn Se Se Se Se Si Sn Se O Se Se Si Sn Se Se Se Se, ×1, 26.15, +3.5, left the framework
Si Si Se O Se Se Si Si Se Se Se Se Si Sn Se Se O Se Si Si Se Se Se Se Si Sn Se Se Se Se Si Sn O Se Se Se Si Sn Se Se Se Se Si Sn Se Se Se O Sn Sn Se Se Se Se Si Sn Se Se Se Se, ×1, 26.17, +5.4
Si Si Se O Se Se Sn Sn Se Se Se Se Si Si Se Se O Se Si Sn Se Se Se Se Si Sn Se Se Se Se Si Si O Se Se Se Si Sn Se Se Se Se Si Sn Se Se Se O Si Sn Se Se Se Se Si Sn Se Se Se Se, ×1, 26.12, +3.1
Si Si Se O Se Se Sn Sn Se Se Se Se Si Sn Se Se O Se Si Sn Se Se Se Se Si Sn Se Se Se Se Si Si O Se Se Se Si Sn Se Se Se Se Si Si Se Se Se O Si Sn Se Se Se Se Si Sn Se Se Se Se, ×1, 26.13, +5.5
Si Si Se Se O Se Si Sn Se Se Se Se Si Sn Se Se Se Se Si Si O Se Se Se Sn Sn Se Se Se Se Si Sn Se Se Se O Si Si Se Se Se Se Si Sn Se Se Se Se Si Sn Se O Se Se Si Sn Se Se Se Se, ×1, 26.13, +4.2
Sn Si Se O Se Se Sn Sn Se Se Se Se Si Si Se Se O Se Si Si Se Se Se Se Si Si Se Se Se Se Si Si O Se Se Se Si Sn Se Se Se Se Sn Sn Se Se Se O Si Sn Se Se Se Se Si Sn Se Se Se Se, ×1, 26.14, +4.5
Si Sn Se Se O Se Si Sn Se Se Se Se Si Si Se Se Se Se Si Si O Se Se Se Si Sn Se Se Se Se Si Sn Se Se Se O Si Sn Se Se Se Se Si Sn Se Se Se Se Si Sn Se O Se Se Si Sn Se Se Se Se, ×1, 26.17, +2.8, left the framework
Si Si Se Se O Se Si Sn Se Se Se Se Si Sn Se Se Se Se Si Si O Se Se Se Si Sn Se Se Se Se Si Sn Se Se Se O Si Sn Se Se Se Se Si Sn Se Se Se Se Si Sn Se O Se Se Si Sn Se Se Se Se, ×1, 26.14, +1.4
Si Si Se O Se Se Sn Si Se Se Se Se Si Sn Se Se O Se Si Sn Se Se Se Se Si Sn Se Se Se Se Si Si O Se Se Se Si Sn Se Se Se Se Si Sn Se Se Se O Si Sn Se Se Se Se Sn Si Se Se Se Se, ×1, 26.10, +4.8
Si Sn Se Se Se Se Si Sn Se Se Se Se Si Sn O Se Se Se Si Sn Se Se Se Se Si Si Se Se Se O Si Sn Se Se Se Se Sn Si Se Se Se Se Si Si Se O Se Se Si Sn Se Se Se Se Si Sn Se Se O Se, ×1, 26.10, +4.3
Si Si Se O Se Se Si Sn Se Se Se Se Si Sn Se Se O Se Si Si Se Se Se Se Si Sn Se Se Se Se Si Sn O Se Se Se Si Sn Se Se Se Se Si Sn Se Se Se O Si Sn Se Se Se Se Si Sn Se Se Se Se, ×1, 26.15, +1.4
Si Si Se Se O Se Si Sn Se Se Se Se Si Sn Se Se Se Se Si Si O Se Se Se Si Sn Se Se Se Se Si Sn Se Se Se O Sn Sn Se Se Se Se Si Si Se Se Se Se Si Sn Se O Se Se Si Sn Se Se Se Se, ×1, 26.16, +6.1
Si Sn Se Se Se O Si Sn Se Se Se Se Si Sn Se Se Se Se Si Sn Se O Se Se Si Si Se Se Se Se Si Sn Se Se O Se Si Sn Se Se Se Se Si Sn Se Se Se Se Si Si O Se Se Se Si Sn Se Se Se Se, ×1, 26.17, +2.8, left the framework
Si Sn Se Se Se Se Si Sn Se Se Se Se Si Sn O Se Se Se Si Sn Se Se Se Se Si Sn Se Se Se O Si Sn Se Se Se Se Si Sn Se Se Se Se Si Si Se O Se Se Si Sn Se Se Se Se Si Si Se Se O Se, ×1, 26.16, +3.5
Si Si Se O Se Se Si Si Se Se Se Se Si Sn Se Se O Se Si Sn Se Se Se Se Si Sn Se Se Se Se Si Sn O Se Se Se Si Sn Se Se Se Se Si Sn Se Se Se O Si Sn Se Se Se Se Si Sn Se Se Se Se, ×1, 26.15, +1.9
Si Si Se O Se Se Si Sn Se Se Se Se Si Sn Se Se O Se Si Sn Se Se Se Se Si Sn Se Se Se Se Si Si O Se Se Se Si Sn Se Se Se Se Si Si Se Se Se O Sn Sn Se Se Se Se Si Sn Se Se Se Se, ×1, 26.16, +7.0
Si Si Se O Se Se Si Sn Se Se Se Se Si Si Se Se O Se Si Sn Se Se Se Se Si Sn Se Se Se Se Si Si O Se Se Se Si Sn Se Se Se Se Si Sn Se Se Se O Sn Sn Se Se Se Se Si Sn Se Se Se Se, ×1, 26.17, +3.9
Si Si Se O Se Se Si Sn Se Se Se Se Si Sn Se Se O Se Si Sn Se Se Se Se Si Sn Se Se Se Se Si Si O Se Se Se Si Sn Se Se Se Se Si Sn Se Se Se O Si Sn Se Se Se Se Sn Si Se Se Se Se, ×1, 26.09, +4.5
Sn Si Se O Se Se Si Sn Se Se Se Se Si Sn Se Se O Se Si Sn Se Se Se Se Si Sn Se Se Se Se Si Si O Se Se Se Si Sn Se Se Se Se Si Sn Se Se Se O Si Sn Se Se Se Se Si Si Se Se Se Se, ×1, 26.19, +6.6
Si Si Se O Se Se Si Sn Se Se Se Se Si Sn Se Se O Se Si Sn Se Se Se Se Si Sn Se Se Se Se Si Sn O Se Se Se Si Si Se Se Se Se Si Sn Se Se Se O Si Sn Se Se Se Se Si Sn Se Se Se Se, ×1, 26.16, +2.9
Si Si Se O Se Se Si Sn Se Se Se Se Si Sn Se Se O Se Si Sn Se Se Se Se Sn Sn Se Se Se Se Si Si O Se Se Se Si Sn Se Se Se Se Si Si Se Se Se O Si Sn Se Se Se Se Si Sn Se Se Se Se, ×1, 26.07, +6.4
Si Si Se O Se Se Si Sn Se Se Se Se Si Sn Se Se O Se Si Sn Se Se Se Se Si Sn Se Se Se Se Si Sn O Se Se Se Si Sn Se Se Se Se Si Si Se Se Se O Si Sn Se Se Se Se Sn Si Se Se Se Se, ×1, 26.13, +6.6, left the framework
Si Sn Se Se O Se Si Sn Se Se Se Se Si Si Se Se Se Se Si Si O Se Se Se Si Sn Se Se Se Se Si Sn Se Se Se O Si Sn Se Se Se Se Sn Si Se Se Se Se Si Sn Se O Se Se Si Sn Se Se Se Se, ×1, 26.12, +6.4, left the framework
Si Si Se O Se Se Si Sn Se Se Se Se Si Si Se Se O Se Si Si Se Se Se Se Si Sn Se Se Se Se Si Sn O Se Se Se Si Sn Se Se Se Se Sn Sn Se Se Se O Si Sn Se Se Se Se Si Sn Se Se Se Se, ×1, 26.13, +4.2
Si Si Se O Se Se Sn Si Se Se Se Se Si Sn Se Se O Se Si Si Se Se Se Se Si Sn Se Se Se Se Si Si O Se Se Se Si Sn Se Se Se Se Si Sn Se Se Se O Sn Sn Se Se Se Se Si Sn Se Se Se Se, ×1, 26.16, +3.9
Si Si Se O Se Se Si Sn Se Se Se Se Si Sn Se Se O Se Si Sn Se Se Se Se Sn Sn Se Se Se Se Si Si O Se Se Se Si Si Se Se Se Se Si Sn Se Se Se O Si Sn Se Se Se Se Si Sn Se Se Se Se, ×1, 26.10, +4.5
Si Si Se O Se Se Si Sn Se Se Se Se Si Sn Se Se O Se Si Sn Se Se Se Se Si Sn Se Se Se Se Si Sn O Se Se Se Si Sn Se Se Se Se Si Si Se Se Se O Si Sn Se Se Se Se Si Sn Se Se Se Se, ×1, 26.14, +3.5
Si Si Se O Se Se Si Si Se Se Se Se Si Sn Se Se O Se Si Sn Se Se Se Se Si Sn Se Se Se Se Si Si O Se Se Se Si Sn Se Se Se Se Si Sn Se Se Se O Sn Sn Se Se Se Se Si Sn Se Se Se Se, ×1, 26.16, +4.1
Si Si Se O Se Se Si Sn Se Se Se Se Si Si Se Se O Se Si Sn Se Se Se Se Si Sn Se Se Se Se Si Sn O Se Se Se Si Sn Se Se Se Se Si Sn Se Se Se O Si Sn Se Se Se Se Si Sn Se Se Se Se, ×1, 26.15, +1.4
Si Si Se Se O Se Si Sn Se Se Se Se Si Sn Se Se Se Se Sn Si O Se Se Se Si Sn Se Se Se Se Si Sn Se Se Se O Si Sn Se Se Se Se Si Sn Se Se Se Se Si Si Se O Se Se Si Sn Se Se Se Se, ×1, 26.16, +3.6
Si Si Se O Se Se Sn Sn Se Se Se Se Si Sn Se Se O Se Si Si Se Se Se Se Si Sn Se Se Se Se Si Si O Se Se Se Si Sn Se Se Se Se Si Sn Se Se Se O Si Sn Se Se Se Se Si Sn Se Se Se Se, ×1, 26.13, +2.5
Si Si Se O Se Se Si Sn Se Se Se Se Si Sn Se Se O Se Si Si Se Se Se Se Si Sn Se Se Se Se Si Si O Se Se Se Si Sn Se Se Se Se Sn Sn Se Se Se O Si Sn Se Se Se Se Si Sn Se Se Se Se, ×1, 26.13, +3.1
Si Si Se O Se Se Si Sn Se Se Se Se Si Sn Se Se O Se Si Sn Se Se Se Se Si Sn Se Se Se Se Si Si O Se Se Se Si Si Se Se Se Se Si Sn Se Se Se O Sn Sn Se Se Se Se Si Sn Se Se Se Se, ×1, 26.19, +6.6
Si Si Se O Se Se Si Sn Se Se Se Se Si Sn Se Se O Se Si Sn Se Se Se Se Si Sn Se Se Se Se Si Si O Se Se Se Si Sn Se Se Se Se Si Sn Se Se Se O Si Sn Se Se Se Se Si Sn Se Se Se Se, ×1, 26.13, 0.0
Si Si Se O Se Se Sn Si Se Se Se Se Si Sn Se Se O Se Si Si Se Se Se Se Si Sn Se Se Se Se Si Sn O Se Se Se Si Sn Se Se Se Se Si Sn Se Se Se O Si Sn Se Se Se Se Sn Si Se Se Se Se, ×1, 26.11, +4.9
Sn Si Se O Se Se Si Sn Se Se Se Se Si Si Se Se O Se Si Si Se Se Se Se Si Sn Se Se Se Se Si Si O Se Se Se Si Sn Se Se Se Se Si Sn Se Se Se O Sn Sn Se Se Se Se Si Sn Se Se Se Se, ×1, 26.21, +5.0
Si Si Se O Se Se Sn Sn Se Se Se Se Si Sn Se Se O Se Si Sn Se Se Se Se Si Sn Se Se Se Se Si Si O Se Se Se Si Sn Se Se Se Se Si Sn Se Se Se O Si Sn Se Se Se Se Si Si Se Se Se Se, ×1, 26.16, +4.2
Sn Si Se Se Se Se Sn Si Se Se Se Se Sn Si Se Se Se Se Sn Si Se Se Se Se Sn Si Se Se Se Se Si Si O Se O Se Sn Si Se Se Se O Sn Si Se O Se Se Si Si Se Se Se Se Sn Si Se Se Se Se, ×1, 26.15, +5.6
Si Sn Se Se Se O Si Si Se Se Se Se Si Sn Se Se Se Se Si Sn Se O Se Se Si Sn Se Se Se Se Si Sn Se Se O Se Si Sn Se Se Se Se Si Sn Se Se Se Se Si Si O Se Se Se Si Sn Se Se Se Se, ×1, 26.14, +1.4
Si Si Se O Se Se Si Sn Se Se Se Se Si Sn Se Se O Se Si Sn Se Se Se Se Si Sn Se Se Se Se Si Si O Se Se Se Si Sn Se Se Se Se Sn Sn Se Se Se O Si Sn Se Se Se Se Si Si Se Se Se Se, ×1, 26.16, +5.1
Si Si Se O Se Se Sn Sn Se Se Se Se Si Sn Se Se O Se Si Si Se Se Se Se Si Si Se Se Se Se Si Si O Se Se Se Si Sn Se Se Se Se Sn Sn Se Se Se O Si Sn Se Se Se Se Sn Si Se Se Se Se, ×1, 26.09, +7.2
Sn Si Se O Se Se Si Si Se Se Se Se Si Sn Se Se O Se Si Si Se Se Se Se Si Sn Se Se Se Se Si Sn O Se Se Se Si Sn Se Se Se Se Si Sn Se Se Se O Si Sn Se Se Se Se Si Sn Se Se Se Se, ×1, 26.16, +6.1
Si Sn Se Se Se Se Sn Si Se O Se Se Sn Sn Se Se Se Se Si Si Se Se Se Se Si Sn Se Se Se Se Si Sn Se Se Se O Si Sn Se Se Se Se Si Si Se Se Se Se Si Sn Se Se Se Se Si Si O Se O Se, ×1, 26.09, +6.7
Si Si Se O Se Se Si Sn Se Se Se Se Si Sn Se Se O Se Si Sn Se Se Se Se Si Si Se Se Se Se Si Sn O Se Se Se Si Si Se Se Se Se Sn Sn Se Se Se O Si Sn Se Se Se Se Si Sn Se Se Se Se, ×1, 26.16, +5.4
Si Sn Se Se O Se Si Sn Se Se Se Se Si Sn Se Se Se Se Si Si O Se Se Se Si Si Se Se Se Se Si Sn Se Se Se O Sn Si Se Se Se Se Si Sn Se Se Se Se Si Sn Se O Se Se Si Sn Se Se Se Se, ×1, 26.16, +5.5
Si Sn Se Se Se O Si Sn Se Se Se Se Si Sn Se Se Se Se Si Sn Se O Se Se Si Sn Se Se Se Se Si Sn Se Se O Se Si Si Se Se Se Se Si Sn Se Se Se Se Si Si O Se Se Se Si Sn Se Se Se Se, ×1, 26.15, +3.5, left the framework
Si Si Se O Se Se Sn Sn Se Se Se Se Si Si Se Se O Se Si Sn Se Se Se Se Si Sn Se Se Se Se Si Sn O Se Se Se Si Sn Se Se Se Se Si Sn Se Se Se O Si Sn Se Se Se Se Si Si Se Se Se Se, ×1, 26.15, +5.8
Si Si Se Se Se Se Si Sn Se Se Se Se Si Sn O Se Se Se Si Sn Se Se Se Se Si Sn Se Se Se O Si Sn Se Se Se Se Si Sn Se Se Se Se Si Si Se O Se Se Si Sn Se Se Se Se Si Sn Se Se O Se, ×1, 26.14, +3.5
Si Sn Se Se Se Se Si Sn Se Se Se Se Si Si O Se Se Se Si Sn Se Se Se Se Si Sn Se Se Se O Si Sn Se Se Se Se Si Sn Se Se Se Se Si Si Se O Se Se Si Sn Se Se Se Se Si Sn Se Se O Se, ×1, 26.14, 0.0
Si Sn Se Se O Se Si Sn Se Se Se Se Si Sn Se Se Se Se Si Si O Se Se Se Si Sn Se Se Se Se Si Sn Se Se Se O Si Sn Se Se Se Se Si Sn Se Se Se Se Si Sn Se O Se Se Si Si Se Se Se Se, ×1, 26.16, +2.9
Si Si Se Se O Se Si Sn Se Se Se Se Si Sn Se Se Se Se Si Si O Se Se Se Si Sn Se Se Se Se Sn Sn Se Se Se O Si Sn Se Se Se Se Si Si Se Se Se Se Si Sn Se O Se Se Si Sn Se Se Se Se, ×1, 26.13, +3.9
Si Si Se Se O Se Si Sn Se Se Se Se Sn Sn Se Se Se Se Si Si O Se Se Se Si Sn Se Se Se Se Sn Sn Se Se Se O Si Sn Se Se Se Se Si Si Se Se Se Se Si Sn Se O Se Se Si Si Se Se Se Se, ×1, 26.11, +4.9
Sn Si Se Se Se Se Sn Si Se Se Se Se Sn Si Se Se Se Se Sn Si Se Se Se Se Si Si Se Se Se Se Si Si O Se O Se Sn Si Se Se Se O Sn Si Se O Se Se Sn Si Se Se Se Se Sn Si Se Se Se Se, ×1, 26.13, +6.2
Si Sn Se Se O Se Si Sn Se Se Se Se Sn Sn Se Se Se Se Si Si O Se Se Se Si Sn Se Se Se Se Si Sn Se Se Se O Si Si Se Se Se Se Si Si Se Se Se Se Si Sn Se O Se Se Si Sn Se Se Se Se, ×1, 26.11, +5.5
Si Si Se O Se Se Sn Sn Se Se Se Se Si Sn Se Se O Se Si Sn Se Se Se Se Si Sn Se Se Se Se Si Si O Se Se Se Si Sn Se Se Se Se Si Sn Se Se Se O Si Si Se Se Se Se Si Sn Se Se Se Se, ×1, 26.15, +5.5
Si Si Se Se O Se Si Sn Se Se Se Se Si Sn Se Se Se Se Si Si O Se Se Se Si Sn Se Se Se Se Sn Sn Se Se Se O Si Si Se Se Se Se Si Sn Se Se Se Se Si Sn Se O Se Se Si Sn Se Se Se Se, ×1, 26.13, +4.2
Si Sn Se Se O Se Si Sn Se Se Se Se Si Sn Se Se Se Se Si Si O Se Se Se Si Si Se Se Se Se Si Sn Se Se Se O Si Sn Se Se Se Se Si Sn Se Se Se Se Si Sn Se O Se Se Si Sn Se Se Se Se, ×1, 26.14, +1.9
Si Si Se O Se Se Si Sn Se Se Se Se Si Sn Se Se O Se Si Sn Se Se Se Se Si Sn Se Se Se Se Si Si O Se Se Se Si Sn Se Se Se Se Sn Sn Se Se Se O Si Si Se Se Se Se Si Sn Se Se Se Se, ×1, 26.12, +5.5
Si Si Se O Se Se Si Sn Se Se Se Se Si Si Se Se O Se Si Si Se Se Se Se Si Sn Se Se Se Se Si Sn O Se Se Se Si Sn Se Se Se Se Si Sn Se Se Se O Si Sn Se Se Se Se Sn Sn Se Se Se Se, ×1, 26.11, +4.8
Sn Si Se O Se Se Si Sn Se Se Se Se Si Si Se Se O Se Si Si Se Se Se Se Si Sn Se Se Se Se Si Sn O Se Se Se Si Sn Se Se Se Se Si Sn Se Se Se O Si Sn Se Se Se Se Si Sn Se Se Se Se, ×1, 26.17, +5.0
Si Si Se O Se Se Si Sn Se Se Se Se Si Si Se Se O Se Si Sn Se Se Se Se Si Si Se Se Se Se Si Sn O Se Se Se Si Sn Se Se Se Se Sn Sn Se Se Se O Si Sn Se Se Se Se Si Sn Se Se Se Se, ×1, 26.13, +3.9
Si Sn Se Se Se O Si Si Se Se Se Se Si Sn Se Se Se Se Si Sn Se O Se Se Si Sn Se Se Se Se Si Sn Se Se O Se Si Sn Se Se Se Se Si Sn Se Se Se Se Si Si O Se Se Se Sn Si Se Se Se Se, ×1, 26.14, +3.9
Sn Si Se Se Se Se Sn Si Se Se Se Se Sn Si Se Se Se Se Sn Si Se Se Se Se Sn Si Se Se Se Se Si Si O Se O Se Si Si Se Se Se O Sn Si Se O Se Se Sn Si Se Se Se Se Sn Si Se Se Se Se, ×1, 26.18, +7.1
Si Sn Se Se O Se Si Sn Se Se Se Se Si Sn Se Se Se Se Si Si O Se Se Se Si Sn Se Se Se Se Si Sn Se Se Se O Si Sn Se Se Se Se Si Sn Se Se Se Se Si Si Se O Se Se Si Sn Se Se Se Se, ×1, 26.13, 0.0
Si Si Se O Se Se Si Sn Se Se Se Se Si Sn Se Se O Se Si Sn Se Se Se Se Si Si Se Se Se Se Si Si O Se Se Se Si Sn Se Se Se Se Sn Sn Se Se Se O Si Sn Se Se Se Se Si Sn Se Se Se Se, ×1, 26.13, +3.0
Si Si Se O Se Se Sn Sn Se Se Se Se Si Sn Se Se O Se Si Sn Se Se Se Se Si Si Se Se Se Se Si Si O Se Se Se Si Sn Se Se Se Se Si Sn Se Se Se O Si Sn Se Se Se Se Si Sn Se Se Se Se, ×1, 26.13, +3.5
Si Si Se O Se Se Si Sn Se Se Se Se Si Sn Se Se O Se Si Si Se Se Se Se Si Sn Se Se Se Se Si Si O Se Se Se Si Sn Se Se Se Se Si Sn Se Se Se O Si Sn Se Se Se Se Sn Sn Se Se Se Se, ×1, 26.07, +3.3
Si Si Se O Se Se Si Si Se Se Se Se Si Sn Se Se O Se Si Sn Se Se Se Se Si Sn Se Se Se Se Si Sn O Se Se Se Si Sn Se Se Se Se Sn Sn Se Se Se O Si Sn Se Se Se Se Si Si Se Se Se Se, ×1, 26.16, +6.9

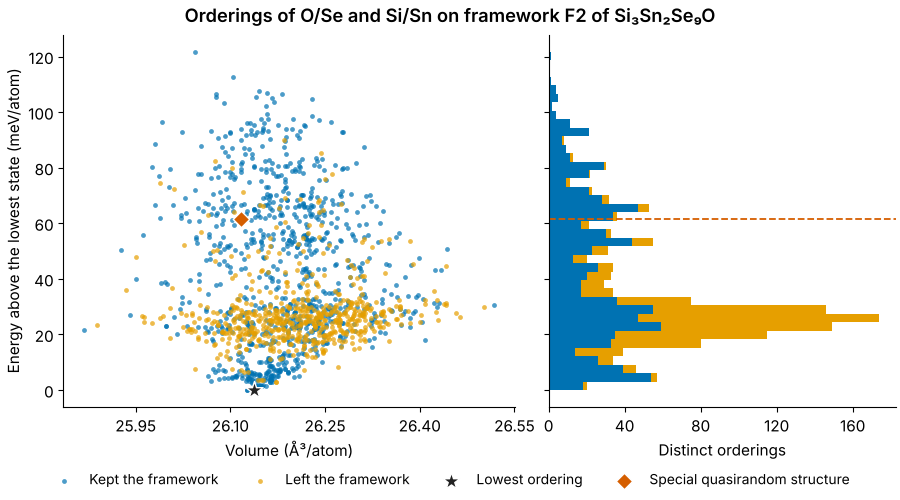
A sample of 1,511 orderings of O/Se and Si/Sn in the 60-atom cell of framework F2, weighted towards low energies, lies from 0.0 to +121.8 meV/atom once relaxed. The special quasirandom structure lies at +61.7. In 623 the atoms left the framework.
